# Inelastic neutron scattering: Na3Li3In3Ga3Cu4C4, polymorph S1

The nominal charges in Na3Li3In3Ga3Cu4C4 are Na +1, Li +1, In +1, Ga +1, Cu +1 and C -4.

The phonons here are calculated in the learned interatomic potential that was used for the structure search.

A neutron that creates a phonon loses that phonon's energy, so the scattering at each momentum transfer Q maps the spectrum. For one mode of angular frequency ω and eigenvector e, the strength is |Σ b·exp(−Q·U·Q/2)·(Q·e)/√m|²·(n + 1)·ħ/(2ω). Σ runs over the primitive cell's N atoms, b is the natural element's coherent scattering length in pymatgen's table, U the atom's mean square displacement, m its mass and n the mode's occupation. The dynamical matrix is taken at Q with the atoms' positions in its phases, so e already holds the phase factor through which the atoms interfere. S(Q, E) is the sum of the strengths in an energy bin, averaged over the directions of Q, and divided by N and by the bin's width. Modes under 0.1 THz are left out.

## Polymorph S1

The phonons are the learned potential's, from a supercell of 2520 atoms. In each of 40 shells of Q, 0.25 1/Å thick, 100 vectors were drawn at random. The table gives S(Q, E) in thousandths of fm² per meV and atom, averaged over ranges of Q in 1/Å. Empty rows are skipped. Below the optical modes the scattering comes from few of the vectors, and is the least sure. Warming fills the low modes, but its thermal factor also weakens every one-phonon line, so the warm spectrum can lie under the cold one at high energies.

| Energy (meV) | 20 K, Q 0 to 2 | 20 K, Q 2 to 4 | 20 K, Q 4 to 6 | 20 K, Q 6 to 8 | 20 K, Q 8 to 10 | 300 K, Q 2 to 10 |
| --- | --- | --- | --- | --- | --- | --- |
| 0.0 to 2.6 | 1.4 | 23.1 | 60.1 | 101.2 | 132.7 | 288.3 |
| 2.6 to 5.2 | 2.5 | 40.3 | 99.0 | 173.3 | 256.2 | 367.4 |
| 5.2 to 7.8 | 3.5 | 42.5 | 114.3 | 190.9 | 270.0 | 285.8 |
| 7.8 to 10.4 | 3.5 | 40.3 | 104.0 | 173.8 | 247.3 | 208.4 |
| 10.4 to 13.0 | 4.7 | 43.0 | 113.1 | 186.6 | 259.2 | 183.4 |
| 13.0 to 15.6 | 4.5 | 38.8 | 100.7 | 166.8 | 234.7 | 144.1 |
| 15.6 to 18.1 | 4.5 | 34.4 | 90.2 | 152.4 | 212.0 | 118.3 |
| 18.1 to 20.7 | 4.6 | 29.2 | 76.7 | 131.4 | 182.3 | 93.6 |
| 20.7 to 23.3 | 4.5 | 23.3 | 66.1 | 113.5 | 154.3 | 75.8 |
| 23.3 to 25.9 | 4.9 | 21.1 | 62.1 | 105.8 | 146.3 | 66.4 |
| 25.9 to 28.5 | 4.1 | 17.6 | 52.3 | 89.2 | 120.6 | 53.4 |
| 28.5 to 31.1 | 3.6 | 15.6 | 47.5 | 80.5 | 105.9 | 46.6 |
| 31.1 to 33.7 | 2.8 | 11.7 | 34.1 | 59.2 | 78.9 | 31.9 |
| 33.7 to 36.3 | 2.5 | 11.2 | 30.2 | 50.9 | 67.1 | 26.4 |
| 36.3 to 38.9 | 2.1 | 13.2 | 34.8 | 56.7 | 75.7 | 30.6 |
| 38.9 to 41.5 | 1.0 | 5.7 | 14.7 | 24.8 | 33.4 | 13.2 |
| 41.5 to 44.1 | 0.6 | 4.5 | 11.6 | 19.1 | 25.2 | 9.7 |
| 44.1 to 46.7 | 0.4 | 3.1 | 8.2 | 13.7 | 16.9 | 6.3 |
| 46.7 to 49.3 | 0.2 | 2.1 | 4.9 | 8.7 | 11.1 | 4.0 |
| 49.3 to 51.8 | 0.3 | 2.6 | 6.3 | 10.6 | 13.7 | 4.9 |
| 51.8 to 54.4 | 0.2 | 1.9 | 3.9 | 6.9 | 9.2 | 3.2 |
| 54.4 to 57.0 | 0.2 | 1.5 | 3.3 | 5.5 | 7.0 | 2.5 |
| 57.0 to 59.6 | 0.1 | 0.8 | 1.6 | 3.0 | 3.5 | 1.3 |
| 59.6 to 62.2 | 0.2 | 1.3 | 3.2 | 5.9 | 7.3 | 2.6 |
| 230.7 to 233.3 | 0.2 | 2.7 | 3.9 | 7.4 | 13.2 | 3.4 |
| 233.3 to 235.9 | 0.2 | 3.1 | 3.9 | 7.8 | 12.5 | 3.6 |

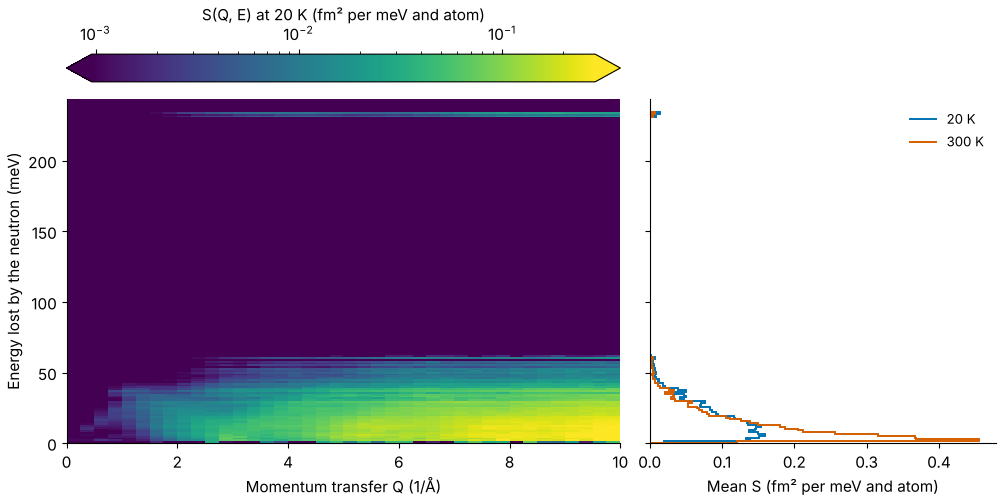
The coherent one-phonon scattering by a powder of S1 at 20 K (left, on a logarithmic scale), and its mean over Q from 2 to 10 1/Å at two temperatures (right). The speckle comes from sampling 100 vectors in each shell of Q.

These are the peaks of the mean spectrum at 20 K. A peak is a bin, 1.30 meV wide, that stands over three combined standard errors above the dip between it and any higher one. The search starts after the first bin that lies wholly above 0.1 THz, and at most the ten highest are listed.

| Energy (meV) | THz | S (fm² per meV and atom) | Standard error of S over ten batches of directions |
| --- | --- | --- | --- |
| 5.8 | 1.41 | 0.1597 | ±0.0021 |
| 12.3 | 2.98 | 0.1538 | ±0.0010 |
| 29.2 | 7.05 | 0.0771 | ±0.0008 |
| 33.1 | 7.99 | 0.0501 | ±0.0008 |
| 36.9 | 8.93 | 0.0507 | ±0.0007 |
| 44.7 | 10.81 | 0.0128 | ±0.0002 |
| 49.9 | 12.07 | 0.0089 | ±0.0001 |
| 60.3 | 14.57 | 0.0077 | ±0.0001 |
| 231.4 | 55.95 | 0.0092 | ±0.0004 |
| 234.0 | 56.57 | 0.0136 | ±0.0002 |

## Limits

As a test, six supercells were drawn from the harmonic phonons' own distribution of displacements, with zero-point motion. This is the rms force that the harmonic constants miss in them, as a share of the whole, at the first of 100, 300 and 600 K where it passes 40%. The test's supercell is smaller than the phonons', and has harmonic constants of its own. A large share need not shift an element's mean frequency much.

| T (K) | All atoms of S1 | Li | C | Na | Cu | Ga | In |
| --- | --- | --- | --- | --- | --- | --- | --- |
| 100 | 48% | 30% | 49% | 25% | 29% | 30% | 24% |

The bars cover the sampling alone. Incoherent scattering, absorption, scattering by several phonons and the modes' widths are left out, as is which Q and E an instrument can reach. In S1 48% of the rms force at 100 K isn't harmonic, so its values at that temperature and above are rough. No separate long-range electric term is added to the phonons, so the splitting of longitudinal from transverse optical modes is missing at Γ and rough near it. Neutrons are strongly absorbed by natural In, and that absorption is left out.
